# The orderings of Mn2NiHgO6 on framework F2

The nominal charges in Mn2NiHgO6 are Mn +4, Ni +2, Hg +2 and O -2. This lists ways in which its elements can be arranged on one framework, each relaxed, atoms and cell together. These energies come from a learned interatomic potential, not from DFT, and are for static structures at zero pressure.

Framework F2 was taken from state S6. In its cell of 60 atoms, Mn and Ni share sites, which gives 18564 arrangements. With the shared sites taken as alike it has space group P1, and 1 symmetry operations map the cell on itself. 770 distinct ones were relaxed. A lattice cluster expansion proposed most of them, by importance sampling, but every energy is the potential's own.

The mean cell, in Å and degrees: a 5.002, b 10.612, c 13.288, α 94.1, β 99.9, γ 94.3
Its other atoms, in fractional coordinates:
Hg 0.054 0.954 0.238
Hg 0.514 0.998 0.997
Hg 0.944 0.041 0.757
Hg 0.026 0.443 0.752
Hg 0.294 0.495 0.520
Hg 0.946 0.541 0.256
O 0.210 0.133 0.520
O 0.645 0.133 0.408
O 0.010 0.326 0.421
O 0.134 0.336 0.620
O 0.718 0.126 0.609
O 0.575 0.327 0.533
O 0.533 0.160 0.178
O 0.997 0.672 0.574
O 0.368 0.862 0.590
O 0.471 0.834 0.814
O 0.086 0.146 0.289
O 0.916 0.848 0.707
O 0.876 0.676 0.368
O 0.357 0.153 0.746
O 0.632 0.847 0.246
O 0.789 0.864 0.480
O 0.418 0.668 0.465
O 0.286 0.876 0.388
O 0.215 0.627 0.014
O 0.643 0.631 0.903
O 0.012 0.821 0.919
O 0.132 0.820 0.126
O 0.718 0.618 0.106
O 0.578 0.822 0.032
O 0.535 0.659 0.679
O 0.983 0.172 0.076
O 0.366 0.364 0.092
O 0.463 0.335 0.312
O 0.084 0.646 0.785
O 0.915 0.349 0.207
O 0.866 0.176 0.866
O 0.371 0.646 0.248
O 0.619 0.352 0.744
O 0.784 0.368 0.980
O 0.429 0.173 0.964
O 0.286 0.378 0.890
The shared sites:
1 0.502 0.000 0.498
2 0.885 0.230 0.522
3 0.439 0.236 0.637
4 0.330 0.233 0.412
5 0.234 0.758 0.692
6 0.767 0.237 0.302
7 0.674 0.760 0.581
8 0.558 0.760 0.355
9 0.113 0.772 0.471
10 0.501 0.497 0.999
11 0.895 0.724 0.022
12 0.444 0.732 0.140
13 0.326 0.728 0.910
14 0.232 0.256 0.193
15 0.771 0.737 0.802
16 0.675 0.267 0.085
17 0.554 0.264 0.855
18 0.107 0.270 0.974

Each line gives the elements on the shared sites in that order, the space group before relaxing if it isn't P1, the number of arrangements that symmetry makes the same as this one, the relaxed volume in Å³/atom, and the energy in meV per atom above the lowest state of Mn2NiHgO6 that the search found. These are the 100 lowest of the 770, in no order.

Ni Mn Mn Ni Mn Mn Ni Mn Mn Ni Mn Mn Mn Mn Ni Ni Mn Mn, ×1, 11.37, +13.2
Mn Mn Mn Ni Ni Mn Ni Mn Mn Ni Mn Mn Ni Mn Mn Ni Mn Mn, ×1, 11.36, +18.6
Ni Mn Mn Ni Ni Mn Mn Mn Mn Ni Mn Mn Ni Mn Mn Mn Mn Ni, ×1, 11.40, +20.6
Ni Mn Mn Ni Mn Mn Ni Mn Mn Ni Mn Mn Ni Mn Mn Mn Mn Ni, ×1, 11.39, +15.7
Ni Ni Mn Mn Mn Mn Mn Mn Ni Ni Mn Mn Ni Ni Mn Mn Mn Mn, ×1, 11.46, +24.2
Ni Mn Mn Ni Ni Mn Mn Mn Mn Ni Mn Mn Mn Mn Ni Ni Mn Mn, ×1, 11.41, +13.5
Mn Mn Mn Ni Ni Mn Ni Mn Mn Ni Ni Mn Mn Mn Mn Ni Mn Mn, ×1, 11.40, +24.5
Ni Mn Mn Ni Mn Mn Mn Mn Ni Ni Mn Mn Ni Mn Mn Ni Mn Mn, ×1, 11.36, +16.6
Ni Mn Mn Mn Mn Ni Mn Mn Ni Ni Mn Mn Mn Mn Ni Ni Mn Mn, ×1, 11.38, +16.2
Ni Mn Mn Mn Mn Ni Ni Mn Mn Ni Ni Mn Mn Mn Mn Ni Mn Mn, ×1, 11.39, +19.1
Ni Mn Mn Mn Ni Ni Mn Mn Mn Ni Mn Mn Ni Mn Mn Ni Mn Mn, ×1, 11.39, +18.4
Ni Mn Mn Mn Mn Ni Ni Mn Mn Ni Mn Mn Mn Mn Ni Mn Mn Ni, ×1, 11.46, +18.0
Ni Mn Mn Ni Ni Mn Mn Mn Mn Mn Ni Mn Mn Mn Mn Ni Mn Ni, ×1, 11.44, +23.6
Ni Mn Mn Ni Mn Mn Ni Mn Mn Mn Mn Mn Ni Mn Mn Ni Mn Ni, ×1, 11.38, +22.1
Ni Mn Mn Mn Ni Ni Mn Mn Mn Ni Mn Mn Mn Mn Ni Mn Mn Ni, ×1, 11.52, +17.2
Ni Mn Mn Mn Mn Ni Mn Mn Ni Ni Mn Mn Ni Mn Mn Mn Mn Ni, ×1, 11.44, +21.9
Ni Mn Mn Mn Mn Ni Ni Mn Mn Ni Mn Mn Ni Mn Mn Ni Mn Mn, ×1, 11.36, +11.8
Mn Ni Mn Ni Mn Mn Ni Mn Mn Ni Mn Mn Ni Mn Mn Ni Mn Mn, ×1, 11.37, +19.5
Mn Mn Mn Ni Mn Mn Ni Mn Mn Ni Mn Mn Ni Mn Ni Ni Mn Mn, ×1, 11.42, +23.2
Ni Mn Mn Ni Ni Mn Ni Mn Mn Ni Mn Mn Mn Mn Mn Ni Mn Mn, ×1, 11.39, +20.3
Ni Mn Mn Ni Mn Mn Mn Ni Mn Ni Mn Mn Ni Mn Mn Ni Mn Mn, ×1, 11.39, +23.6
Ni Mn Mn Ni Mn Mn Ni Mn Mn Mn Mn Mn Mn Ni Ni Ni Mn Mn, ×1, 11.41, +23.1
Ni Mn Mn Mn Ni Ni Mn Mn Mn Ni Ni Mn Mn Ni Mn Mn Mn Mn, ×1, 11.55, +22.3
Ni Mn Mn Mn Mn Ni Ni Mn Mn Ni Mn Mn Ni Ni Mn Mn Mn Mn, ×1, 11.47, +13.6
Ni Mn Mn Mn Mn Ni Ni Mn Mn Ni Ni Mn Mn Ni Mn Mn Mn Mn, ×1, 11.53, +21.8
Ni Mn Mn Mn Ni Ni Mn Mn Mn Ni Mn Mn Ni Ni Mn Mn Mn Mn, ×1, 11.43, +21.8
Mn Mn Ni Ni Mn Mn Ni Mn Mn Ni Mn Mn Ni Mn Mn Ni Mn Mn, ×1, 11.37, +24.3
Ni Mn Mn Mn Mn Ni Mn Mn Mn Ni Mn Mn Ni Mn Ni Ni Mn Mn, ×1, 11.40, +23.4
Ni Mn Mn Ni Mn Ni Mn Mn Mn Ni Mn Mn Ni Mn Mn Ni Mn Mn, ×1, 11.40, +23.5
Mn Mn Mn Ni Mn Ni Ni Mn Mn Ni Mn Mn Ni Mn Mn Mn Mn Ni, ×1, 11.40, +23.8
Ni Mn Mn Mn Ni Ni Ni Mn Mn Ni Mn Mn Mn Mn Mn Mn Mn Ni, ×1, 11.47, +23.8
Ni Ni Mn Mn Ni Mn Mn Mn Mn Ni Mn Mn Mn Mn Ni Ni Mn Mn, ×1, 11.46, +20.2
Ni Ni Mn Mn Mn Mn Mn Mn Ni Ni Mn Mn Ni Mn Mn Ni Mn Mn, ×1, 11.41, +21.3
Ni Mn Mn Ni Ni Mn Mn Mn Mn Ni Mn Mn Mn Ni Ni Mn Mn Mn, ×1, 11.46, +23.3
Ni Ni Mn Mn Mn Mn Ni Mn Mn Ni Mn Mn Ni Mn Mn Mn Mn Ni, ×1, 11.45, +24.1
Ni Mn Mn Ni Mn Mn Ni Mn Mn Ni Mn Mn Mn Ni Ni Mn Mn Mn, ×1, 11.43, +20.5
Ni Ni Mn Mn Mn Mn Ni Mn Mn Ni Mn Mn Mn Mn Ni Ni Mn Mn, ×1, 11.43, +19.4
Mn Ni Mn Mn Ni Mn Ni Mn Mn Ni Mn Mn Ni Mn Mn Ni Mn Mn, ×1, 11.38, +23.4
Ni Ni Mn Ni Mn Mn Ni Mn Mn Ni Mn Mn Mn Mn Mn Ni Mn Mn, ×1, 11.43, +24.5
Ni Mn Mn Mn Ni Ni Ni Mn Mn Ni Mn Mn Mn Mn Mn Ni Mn Mn, ×1, 11.38, +20.2
Mn Mn Mn Ni Mn Ni Ni Mn Mn Ni Mn Mn Ni Mn Mn Ni Mn Mn, ×1, 11.35, +19.0
Ni Mn Mn Mn Mn Ni Mn Mn Mn Ni Mn Mn Ni Mn Ni Mn Mn Ni, ×1, 11.45, +24.3
Ni Ni Mn Mn Mn Mn Ni Mn Mn Ni Ni Mn Mn Mn Mn Ni Mn Mn, ×1, 11.44, +20.3
Ni Ni Mn Mn Ni Mn Mn Mn Mn Ni Mn Mn Ni Mn Mn Ni Mn Mn, ×1, 11.40, +19.0
Ni Mn Mn Mn Mn Ni Ni Mn Mn Mn Mn Mn Ni Ni Mn Mn Mn Ni, ×1, 11.42, +24.0
Ni Ni Mn Mn Ni Mn Mn Mn Mn Ni Ni Mn Mn Mn Mn Ni Mn Mn, ×1, 11.46, +20.1
Ni Ni Mn Mn Mn Mn Ni Mn Mn Ni Mn Mn Ni Mn Mn Ni Mn Mn, ×1, 11.38, +11.6
Ni Mn Mn Ni Mn Mn Ni Mn Mn Ni Mn Mn Ni Ni Mn Mn Mn Mn, ×1, 11.37, +16.6
Ni Mn Mn Ni Mn Mn Mn Mn Mn Ni Mn Mn Ni Mn Ni Ni Mn Mn, ×1, 11.38, +18.2
Ni Mn Mn Ni Ni Mn Mn Mn Ni Ni Mn Mn Mn Mn Mn Ni Mn Mn, ×1, 11.39, +22.7
Ni Mn Mn Ni Mn Mn Mn Mn Mn Ni Ni Mn Mn Mn Ni Ni Mn Mn, ×1, 11.41, +20.9
Ni Mn Ni Mn Mn Mn Ni Mn Mn Ni Mn Mn Ni Ni Mn Mn Mn Mn, ×1, 11.41, +20.6
Ni Mn Mn Mn Mn Ni Ni Mn Mn Ni Mn Mn Mn Ni Ni Mn Mn Mn, ×1, 11.45, +20.4
Ni Mn Mn Ni Mn Mn Ni Mn Mn Mn Mn Mn Ni Ni Mn Ni Mn Mn, ×1, 11.37, +19.3
Ni Mn Mn Mn Mn Ni Mn Mn Ni Ni Mn Mn Ni Ni Mn Mn Mn Mn, ×1, 11.48, +23.3
Ni Mn Mn Mn Ni Ni Mn Mn Mn Ni Ni Mn Mn Mn Mn Mn Mn Ni, ×1, 11.52, +22.0
Ni Mn Mn Mn Mn Ni Ni Mn Mn Ni Mn Mn Ni Mn Mn Mn Mn Ni, ×1, 11.41, +12.7
Ni Mn Mn Mn Ni Ni Mn Mn Mn Ni Mn Mn Mn Mn Ni Ni Mn Mn, ×1, 11.44, +16.2
Ni Mn Mn Mn Mn Ni Mn Mn Ni Ni Mn Mn Ni Mn Mn Ni Mn Mn, ×1, 11.38, +20.9
Ni Mn Ni Mn Mn Mn Ni Mn Mn Ni Mn Mn Ni Mn Mn Ni Mn Mn, ×1, 11.38, +20.0
Ni Mn Mn Mn Mn Ni Ni Mn Mn Ni Mn Mn Mn Mn Ni Ni Mn Mn, ×1, 11.36, +13.7
Ni Mn Mn Ni Mn Ni Ni Mn Mn Ni Mn Mn Mn Mn Mn Ni Mn Mn, ×1, 11.41, +24.4
Ni Ni Mn Mn Mn Mn Ni Mn Mn Mn Mn Mn Ni Ni Mn Ni Mn Mn, ×1, 11.39, +22.8
Ni Ni Mn Mn Mn Mn Mn Mn Mn Ni Mn Mn Ni Mn Ni Ni Mn Mn, ×1, 11.43, +23.7
Ni Ni Mn Mn Mn Mn Ni Mn Mn Ni Mn Mn Ni Ni Mn Mn Mn Mn, ×1, 11.41, +13.8
Ni Mn Mn Ni Ni Mn Mn Mn Mn Ni Ni Mn Mn Mn Mn Ni Mn Mn, ×1, 11.42, +15.9
Ni Mn Mn Mn Mn Mn Ni Mn Mn Ni Mn Mn Ni Mn Ni Ni Mn Mn, ×1, 11.39, +23.9
Ni Mn Mn Ni Mn Mn Ni Mn Mn Ni Mn Mn Ni Mn Mn Ni Mn Mn, ×1, 11.34, +6.6
Mn Mn Mn Ni Mn Mn Ni Mn Ni Ni Mn Mn Ni Mn Mn Ni Mn Mn, ×1, 11.37, +21.4
Ni Mn Mn Ni Mn Mn Ni Mn Mn Ni Ni Mn Mn Mn Mn Ni Mn Mn, ×1, 11.39, +16.1
Ni Mn Mn Ni Mn Mn Mn Mn Ni Ni Mn Mn Mn Mn Ni Ni Mn Mn, ×1, 11.40, +16.6
Ni Mn Mn Ni Ni Mn Mn Mn Mn Ni Mn Mn Ni Mn Mn Ni Mn Mn, ×1, 11.36, +13.9
Ni Ni Mn Mn Ni Mn Mn Mn Mn Ni Mn Mn Ni Ni Mn Mn Mn Mn, ×1, 11.41, +17.3
Ni Mn Mn Mn Mn Ni Ni Mn Mn Mn Mn Mn Ni Mn Mn Ni Mn Ni, ×1, 11.40, +22.5
Mn Ni Mn Mn Mn Ni Mn Mn Ni Ni Mn Mn Mn Mn Ni Ni Mn Mn, ×1, 11.39, +23.5
Ni Mn Mn Mn Ni Ni Ni Mn Mn Ni Mn Mn Mn Ni Mn Mn Mn Mn, ×1, 11.59, +19.3
Ni Mn Mn Ni Ni Mn Mn Ni Mn Ni Mn Mn Mn Mn Mn Ni Mn Mn, ×1, 11.42, +24.0
Mn Ni Mn Mn Mn Ni Ni Mn Mn Ni Mn Mn Ni Mn Mn Ni Mn Mn, ×1, 11.33, +22.7
Ni Mn Mn Mn Ni Mn Mn Mn Mn Ni Mn Mn Mn Ni Ni Ni Mn Mn, ×1, 11.44, +22.1
Ni Mn Mn Mn Mn Mn Ni Mn Mn Ni Mn Mn Mn Ni Ni Ni Mn Mn, ×1, 11.41, +22.2
Ni Mn Mn Mn Ni Ni Ni Mn Mn Ni Mn Mn Ni Mn Mn Mn Mn Mn, ×1, 11.46, +24.1
Ni Ni Mn Mn Mn Ni Ni Mn Mn Ni Mn Mn Ni Mn Mn Mn Mn Mn, ×1, 11.44, +19.2
Mn Ni Mn Mn Mn Mn Ni Mn Mn Ni Mn Mn Ni Ni Mn Ni Mn Mn, ×1, 11.41, +21.1
Mn Mn Mn Ni Mn Mn Ni Mn Mn Ni Mn Mn Ni Ni Mn Ni Mn Mn, ×1, 11.43, +23.7
Ni Mn Mn Ni Mn Mn Ni Mn Mn Mn Ni Mn Ni Mn Mn Ni Mn Mn, ×1, 11.35, +19.6
Ni Mn Mn Ni Ni Mn Mn Mn Mn Mn Ni Mn Ni Mn Mn Ni Mn Mn, ×1, 11.41, +24.3
Ni Mn Mn Mn Mn Ni Ni Mn Mn Ni Mn Mn Ni Mn Ni Mn Mn Mn, ×1, 11.45, +24.2
Ni Mn Mn Ni Ni Ni Mn Mn Mn Ni Ni Mn Mn Mn Mn Mn Mn Mn, ×1, 11.50, +23.9
Ni Mn Mn Ni Mn Ni Ni Mn Mn Ni Mn Mn Ni Mn Mn Mn Mn Mn, ×1, 11.43, +16.1
Ni Mn Mn Ni Mn Ni Ni Mn Mn Mn Mn Mn Ni Mn Mn Ni Mn Mn, ×1, 11.42, +22.9
Ni Mn Mn Mn Mn Ni Ni Mn Mn Mn Ni Mn Ni Mn Mn Ni Mn Mn, ×1, 11.43, +24.1
Ni Mn Mn Mn Mn Ni Ni Mn Mn Mn Mn Mn Ni Mn Ni Mn Mn Ni, ×1, 11.42, +23.0
Ni Mn Mn Ni Mn Mn Mn Mn Mn Ni Mn Mn Ni Ni Mn Ni Mn Mn, ×1, 11.40, +24.4
Ni Mn Mn Ni Mn Mn Ni Mn Mn Mn Mn Mn Ni Mn Ni Ni Mn Mn, ×1, 11.36, +19.1
Ni Ni Mn Ni Mn Mn Ni Mn Mn Mn Mn Mn Ni Mn Mn Ni Mn Mn, ×1, 11.38, +21.8
Mn Mn Mn Ni Mn Mn Ni Mn Mn Ni Mn Mn Ni Mn Mn Ni Mn Ni, ×1, 11.43, +24.3
Ni Mn Mn Mn Ni Ni Ni Mn Mn Mn Mn Mn Ni Mn Mn Mn Mn Ni, ×1, 11.46, +23.8
Ni Mn Mn Mn Mn Mn Ni Mn Mn Ni Mn Mn Ni Ni Mn Mn Ni Mn, ×1, 11.40, +21.8
Ni Mn Mn Mn Mn Mn Ni Mn Mn Ni Mn Mn Ni Ni Mn Ni Mn Mn, ×1, 11.39, +18.0
Ni Mn Mn Ni Ni Mn Ni Mn Mn Mn Mn Mn Ni Mn Mn Ni Mn Mn, ×1, 11.43, +23.9

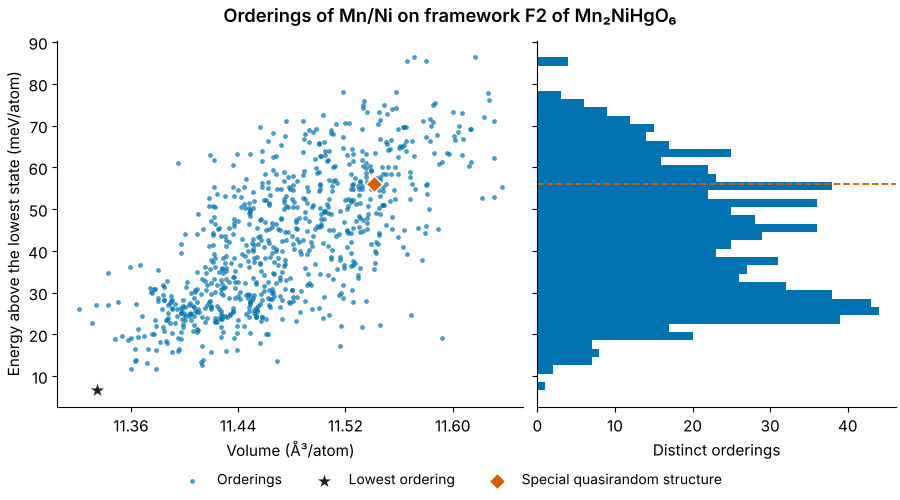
A sample of 770 orderings of Mn/Ni in the 60-atom cell of framework F2, weighted towards low energies, lies from +6.6 to +86.4 meV/atom once relaxed. The special quasirandom structure lies at +56.0.
